# Work function: MnSn4HN3, polymorph F1

The slabs' levels are VASP's, in r²SCAN+rVV10.

The nominal charges in MnSn4HN3 are Mn +2, Sn +2, H -1 and N -3.

## Set-up

The slabs are cut from polymorph F1, in its state F1-1, as DFT relaxed it. All the spins start parallel. No other order or filling of the orbitals was tried in the slabs. U is 2.4 eV on Mn, as calculated for this crystal. The crystal's cell and atoms were relaxed without U, and are kept. The slabs are those of the surface energies, with the same indices.

As it is calculated here the crystal is a metal, so it has a work function and no band edges. That is the energy from the Fermi level to the vacuum just outside a face.

## The (001) face

The slab has 27 atoms in 3 repeats of the crystal, and as cut is 26.3 Å thick. No thicker one was run in DFT.

This is VASP's electrostatic energy of an electron, averaged over planes, on the slab's own zero. Each pair is a height above the slab's middle in Å and the energy in eV.

```
−19.81 6.524; −19.31 6.524; −18.81 6.524; −18.31 6.524; −17.81 6.524; −17.31 6.524; −16.81 6.524; −16.31 6.521; −15.81 6.512; −15.31 6.476; −14.81 6.345; −14.31 5.866; −13.81 4.186; −13.31 −0.862; −12.81 −6.763; −12.31 −9.354; −11.81 −7.235; −11.31 −1.951; −10.81 1.347; −10.31 −2.720; −9.81 −10.445; −9.31 −3.950; −8.81 0.264; −8.31 −5.887; −7.81 −5.625; −7.31 1.478; −6.81 −4.064; −6.31 −9.734; −5.81 −4.106; −5.31 1.515; −4.81 3.052; −4.31 −0.736; −3.81 −4.345; −3.31 −2.452; −2.81 −1.188; −2.31 −4.454; −1.81 −3.962; −1.31 −1.320; −0.81 −5.291; −0.31 −10.190; 0.19 −1.445; 0.69 0.290; 1.19 −7.116; 1.69 −3.643; 2.19 1.424; 2.69 −6.305; 3.19 −8.751; 3.69 −2.918; 4.19 2.390; 4.69 2.704; 5.19 −1.771; 5.69 −4.351; 6.19 −1.717; 6.69 −1.720; 7.19 −4.771; 7.69 −3.201; 8.19 −1.412; 8.69 −7.101; 9.19 −8.930; 9.69 0.053; 10.19 −0.529; 10.69 −7.890; 11.19 −0.780; 11.69 1.825; 12.19 −6.812; 12.69 −6.359; 13.19 −1.460; 13.69 4.276; 14.19 6.338; 14.69 6.932; 15.19 7.098; 15.69 7.145; 16.19 7.158; 16.69 7.162; 17.19 7.164; 17.69 7.165; 18.19 7.165; 18.69 7.165; 19.19 7.165; 19.69 7.165
```

The vacuum level, read 1.5 Å from the cell's edge, is 6.524 eV below the slab and 7.165 above it. It changes by 0.000 eV over the next 0.7 Å inward.

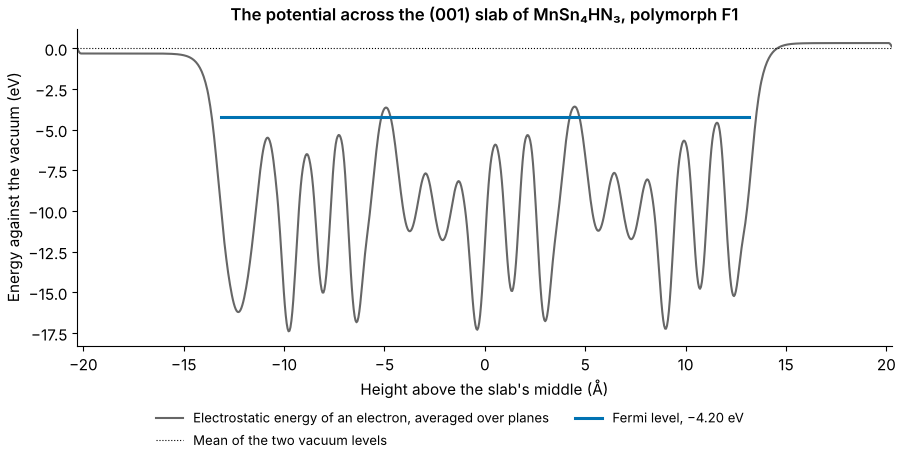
The potential across the (001) slab in r²SCAN+rVV10+U, with its Fermi level. The step at the cell's edge is the dipole correction.

At each point of the relaxation the driver returned the mean vacuum level and the Fermi level, in eV.

| Point | Vacuum | Fermi level | Difference |
| --- | --- | --- | --- |
| 1 | 6.828 | 2.660 | 4.168 |
| 2 | 6.845 | 2.647 | 4.198 |

```
 E-fermi :   2.6465     XC(G=0):  -8.0431     alpha+bet : -7.7450
```

The slab's Fermi level is 2.647 eV, so its work function is 3.88 and 4.52 eV below and above.

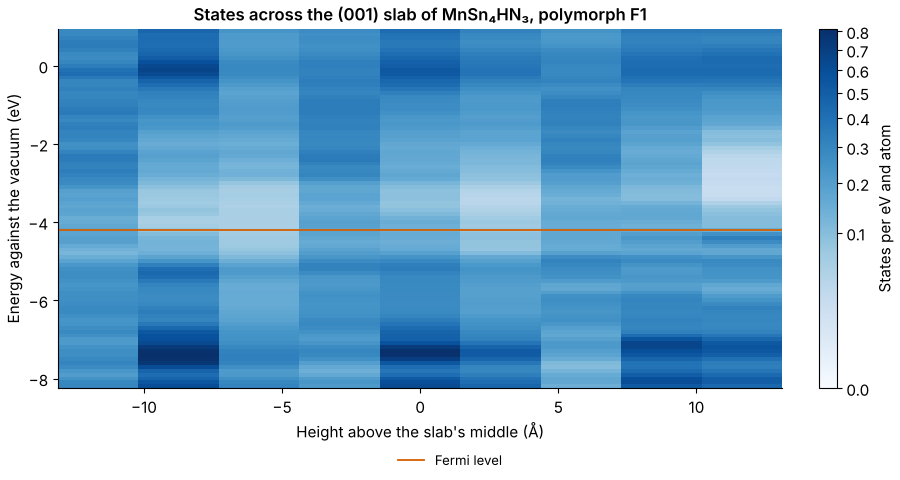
The density of states in slices across the (001) slab in r²SCAN+rVV10+U, counting only what lies within the atoms' spheres, with each atom shared between its two nearest slices. It comes from a 15×10×1 mesh with each level broadened by a Gaussian of 0.1 eV, so edges are blurred and a wide band can show false dips. The colour scale is stretched at its low end, so that faint states show.

## The (110) face

The slab has 45 atoms in 5 repeats of the crystal, and as cut is 12.1 Å thick. No thicker one was run in DFT.

This is VASP's electrostatic energy of an electron, averaged over planes, on the slab's own zero. Each pair is a height above the slab's middle in Å and the energy in eV.

```
−12.68 5.410; −12.18 5.410; −11.68 5.410; −11.18 5.410; −10.68 5.410; −10.18 5.410; −9.68 5.409; −9.18 5.408; −8.68 5.404; −8.18 5.388; −7.68 5.323; −7.18 5.064; −6.68 4.024; −6.18 −0.064; −5.68 −8.855; −5.18 −11.549; −4.68 −5.008; −4.18 0.512; −3.68 −0.003; −3.18 −7.954; −2.68 −11.303; −2.18 −6.964; −1.68 −0.792; −1.18 1.457; −0.68 −3.765; −0.18 −11.127; 0.32 −9.795; 0.82 −3.652; 1.32 1.070; 1.82 −0.089; 2.32 −8.415; 2.82 −11.191; 3.32 −6.832; 3.82 −0.752; 4.32 1.016; 4.82 −4.213; 5.32 −10.026; 5.82 −8.032; 6.32 −3.614; 6.82 0.834; 7.32 3.611; 7.82 4.524; 8.32 4.801; 8.82 4.881; 9.32 4.904; 9.82 4.911; 10.32 4.913; 10.82 4.913; 11.32 4.914; 11.82 4.914; 12.32 4.914; 12.82 4.914
```

The vacuum level, read 1.5 Å from the cell's edge, is 5.410 eV below the slab and 4.914 above it. It changes by 0.000 eV over the next 0.7 Å inward.

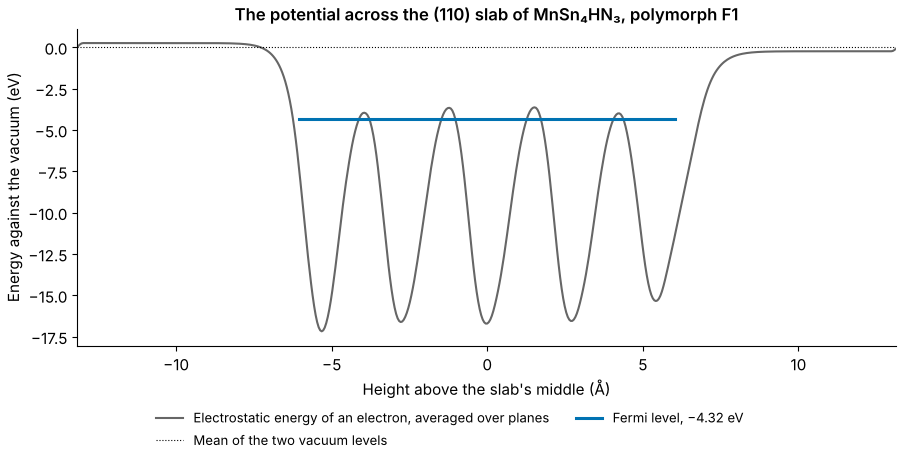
The potential across the (110) slab in r²SCAN+rVV10+U, with its Fermi level. The step at the cell's edge is the dipole correction.

At each point of the relaxation the driver returned the mean vacuum level and the Fermi level, in eV.

| Point | Vacuum | Fermi level | Difference |
| --- | --- | --- | --- |
| 1 | 5.129 | 0.956 | 4.173 |
| 2 | 5.162 | 0.843 | 4.319 |

```
 E-fermi :   0.8433     XC(G=0):  -6.3131     alpha+bet : -5.8102
```

The slab's Fermi level is 0.843 eV, so its work function is 4.57 and 4.07 eV below and above.

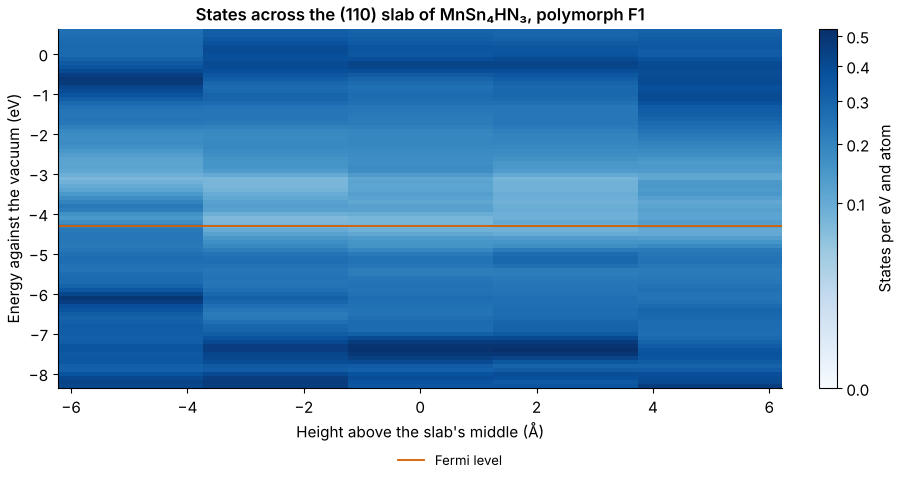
The density of states in slices across the (110) slab in r²SCAN+rVV10+U, counting only what lies within the atoms' spheres, with each atom shared between its two nearest slices. It comes from a 6×4×1 mesh with each level broadened by a Gaussian of 0.1 eV, so edges are blurred and a wide band can show false dips. The colour scale is stretched at its low end, so that faint states show.

## The (100) face

The slab has 36 atoms in 4 repeats of the crystal, and as cut is 18.4 Å thick. No thicker one was run in DFT.

This is VASP's electrostatic energy of an electron, averaged over planes, on the slab's own zero. Each pair is a height above the slab's middle in Å and the energy in eV.

```
−15.84 5.683; −15.34 5.683; −14.84 5.683; −14.34 5.683; −13.84 5.683; −13.34 5.682; −12.84 5.681; −12.34 5.677; −11.84 5.661; −11.34 5.596; −10.84 5.342; −10.34 4.401; −9.84 1.144; −9.34 −5.693; −8.84 −9.566; −8.34 −5.724; −7.84 −2.790; −7.34 −3.799; −6.84 −4.094; −6.34 −3.503; −5.84 −0.735; −5.34 −0.769; −4.84 −6.659; −4.34 −7.502; −3.84 −6.014; −3.34 −4.538; −2.84 −4.192; −2.34 −5.011; −1.84 −3.957; −1.34 −2.106; −0.84 0.244; −0.34 −4.221; 0.16 −7.619; 0.66 −7.194; 1.16 −4.779; 1.66 −4.699; 2.16 −4.283; 2.66 −4.673; 3.16 −3.010; 3.66 −0.448; 4.16 −2.284; 4.66 −6.568; 5.16 −7.767; 5.66 −5.853; 6.16 −4.380; 6.66 −3.282; 7.16 −4.746; 7.66 −4.247; 8.16 −2.345; 8.66 −0.123; 9.16 4.255; 9.66 5.716; 10.16 6.019; 10.66 6.082; 11.16 6.096; 11.66 6.099; 12.16 6.099; 12.66 6.099; 13.16 6.098; 13.66 6.098; 14.16 6.098; 14.66 6.098; 15.16 6.098; 15.66 6.098
```

The vacuum level, read 1.5 Å from the cell's edge, is 5.683 eV below the slab and 6.098 above it. It changes by 0.000 eV over the next 0.7 Å inward.

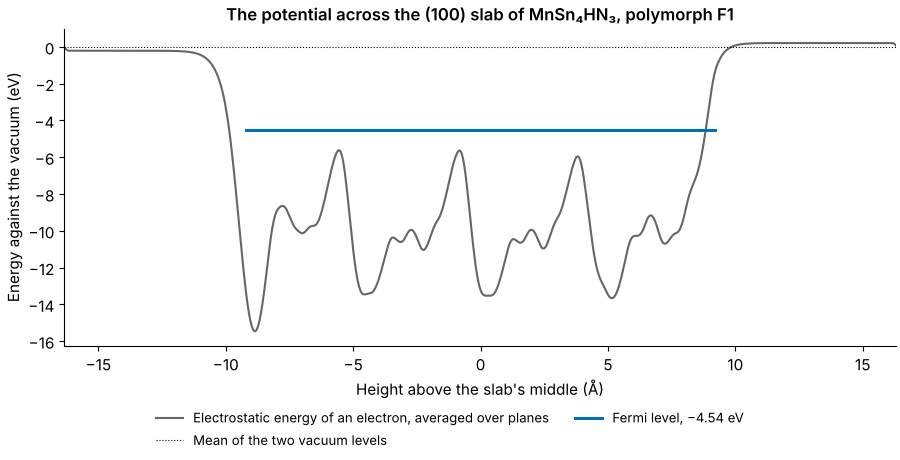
The potential across the (100) slab in r²SCAN+rVV10+U, with its Fermi level. The step at the cell's edge is the dipole correction.

At each point of the relaxation the driver returned the mean vacuum level and the Fermi level, in eV.

| Point | Vacuum | Fermi level | Difference |
| --- | --- | --- | --- |
| 1 | 5.820 | 1.414 | 4.406 |
| 2 | 5.887 | 1.355 | 4.532 |
| 3 | 5.890 | 1.349 | 4.541 |

```
 E-fermi :   1.3485     XC(G=0):  -6.8569     alpha+bet : -6.4307
```

The slab's Fermi level is 1.349 eV, so its work function is 4.33 and 4.75 eV below and above.

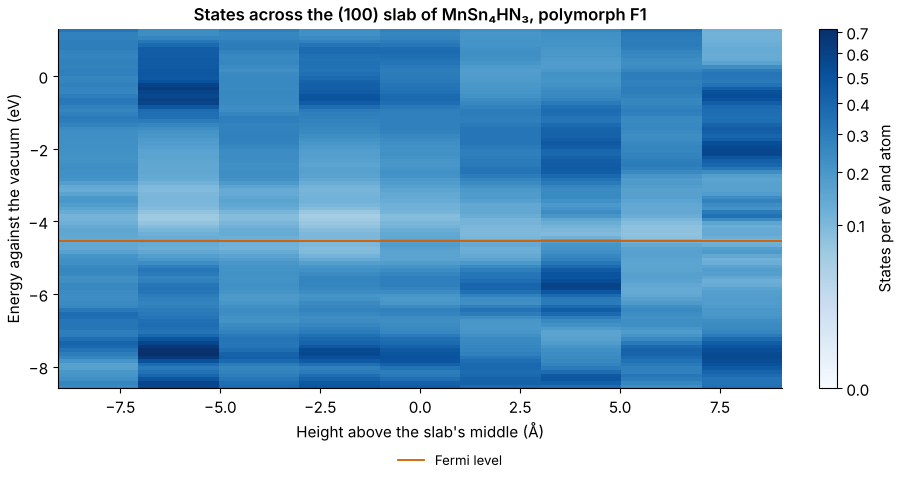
The density of states in slices across the (100) slab in r²SCAN+rVV10+U, counting only what lies within the atoms' spheres, with each atom shared between its two nearest slices. It comes from a 15×5×1 mesh with each level broadened by a Gaussian of 0.1 eV, so edges are blurred and a wide band can show false dips. The colour scale is stretched at its low end, so that faint states show.

To test the mesh, the starting geometry of (001) is run on 15×10×1 and on 20×14×1. The Fermi level and the planar averages, on each in turn:

```
 E-fermi :   2.6597     XC(G=0):  -8.0173     alpha+bet : -7.7448

−18.81 6.518; −17.31 6.520; −15.81 6.507; −14.31 5.778; −12.81 −6.850; −11.31 −1.819; −9.81 −10.496; −8.31 −6.050; −6.81 −4.023; −5.31 1.533; −3.81 −4.332; −2.31 −4.441; −0.81 −5.278; 0.69 0.301; 2.19 1.431; 3.69 −2.914; 5.19 −1.763; 6.69 −1.725; 8.19 −1.742; 9.69 0.189; 11.19 −0.284; 12.69 −5.790; 14.19 6.445; 15.69 7.133; 17.19 7.141; 18.69 7.138

 E-fermi :   2.6613     XC(G=0):  -8.0302     alpha+bet : -7.7447

−18.81 6.509; −17.31 6.508; −15.81 6.492; −14.31 5.760; −12.81 −6.881; −11.31 −1.843; −9.81 −10.508; −8.31 −6.054; −6.81 −4.024; −5.31 1.534; −3.81 −4.332; −2.31 −4.438; −0.81 −5.276; 0.69 0.302; 2.19 1.435; 3.69 −2.906; 5.19 −1.749; 6.69 −1.705; 8.19 −1.729; 9.69 0.193; 11.19 −0.284; 12.69 −5.788; 14.19 6.449; 15.69 7.142; 17.19 7.157; 18.69 7.157
```

The work function is 6.828 − (2.660) = 4.168 eV on the first, and 6.833 − (2.661) = 4.172 on the second.

## Result and limits

In r²SCAN+rVV10+U the work function is 3.88 and 4.52 eV on the two sides of (001), 4.57 and 4.07 eV on the two sides of (110) and 4.33 and 4.75 eV on the two sides of (100). On (001) a finer mesh changes it by 0.00 eV. Where a face was relaxed in DFT, its error bar adds that to its last step's change in quadrature, and leaves out the slab's thickness and the functional. The faces are clean and in vacuum. Water, adsorbates or another termination add dipoles, which would move these levels. Spin–orbit coupling is left out. The error of U isn't in the bar.

With the slabs' settings the crystal itself has forces of up to 0.53 eV/Å, so it is far from rest under U. No error bar covers that.
